# The orderings of ZnCr2CuI2Br8 on framework F2

The nominal charges in ZnCr2CuI2Br8 are Zn +2, Cr +3, Cu +2, I -1 and Br -1. This lists ways in which its elements can be arranged on one framework, each relaxed, atoms and cell together. These energies come from a learned interatomic potential, not from DFT, and are for static structures at zero pressure.

Framework F2 was taken from state S11. In its cell of 28 atoms, Cr, Cu and Zn share sites and Br and I share sites, which gives 2034900 arrangements. With the shared sites taken as alike it has space group P-1, and 4 symmetry operations map the cell on itself. 1497 distinct ones were relaxed. A lattice cluster expansion proposed most of them, by importance sampling, but every energy is the potential's own. In 94 the atoms left the framework as they relaxed.

The mean cell, in Å and degrees: a 8.275, b 9.988, c 10.260, α 112.0, β 87.1, γ 101.0
Every site is shared.
The shared sites:
1 0.368 0.969 0.864
2 0.983 0.179 0.470
3 0.726 0.419 0.718
4 0.588 0.383 0.074
5 0.386 0.158 0.120
6 0.130 0.389 0.400
7 0.351 0.813 0.610
8 0.969 0.002 0.209
9 0.697 0.257 0.454
10 0.610 0.546 0.328
11 0.578 0.210 0.813
12 0.763 0.601 0.994
13 0.996 0.358 0.730
14 0.834 0.968 0.539
15 0.871 0.469 0.365
16 0.483 0.682 0.968
17 0.222 0.916 0.215
18 0.091 0.886 0.571
19 0.890 0.657 0.622
20 0.626 0.891 0.898
21 0.852 0.308 0.108
22 0.471 0.506 0.712
23 0.197 0.759 0.951
24 0.111 0.048 0.826
25 0.084 0.711 0.314
26 0.261 0.098 0.489
27 0.495 0.860 0.226
28 0.333 0.473 0.039

Each line gives the elements on the shared sites in that order, the space group before relaxing if it isn't P1, the number of arrangements that symmetry makes the same as this one, the relaxed volume in Å³/atom, and the energy in meV per atom above the lowest state of ZnCr2CuI2Br8 that the search found. These are the 100 lowest of the 1497, in no order.

Cr Cr Zn Cr Br Br Br Br Br I I Br Br Br Cu Cr Zn Cu Br I Br Br Br I Br Br Br Br, ×4, 28.09, +7.0
Cu Cr Zn Cu I Br Br Br Br I Br Br Br Br Cr Cr Zn Cr Br I Br Br Br Br Br Br Br I, ×4, 28.06, +7.2
Cu Cr Zn Cr I Br I Br Br I Br Br Br Br Cu Cr Zn Cr Br Br Br Br Br I Br Br Br Br, ×4, 27.82, +6.5
Cr Cr Zn Cr Br Br I Br Br Br Br I Br I Cu Cr Zn Cu Br Br Br Br Br I Br Br Br Br, ×4, 27.92, +3.9
Cu Cr Zn Cr I I Br Br Br Br Br Br Br Br Cu Cr Zn Cr I Br I Br Br Br Br Br Br Br, ×4, 27.77, +6.9
Cr Cr Zn Cr Br Br I Br Br Br Br I Br Br Cu Cr Zn Cu Br Br Br Br Br I I Br Br Br, ×4, 28.18, +6.2
Cr Cr Zn Cr Br Br Br Br Br Br Br Br Br I Cu Cr Zn Cu Br I I Br Br Br Br Br Br I, ×4, 27.98, +5.3, left the framework
Cr Cr Zn Cr Br I I Br Br Br Br Br I Br Cu Cr Zn Cu Br Br Br Br Br I Br Br Br Br, ×4, 28.12, +6.3
Cu Cr Zn Cu Br Br I Br Br I Br Br Br Br Cr Cr Zn Cr Br Br Br Br I Br Br Br Br I, ×4, 27.95, +7.1, left the framework
Cu Cr Zn Cu I Br I Br Br I Br Br Br Br Cr Cr Zn Cr Br Br Br Br Br I Br Br Br Br, ×4, 28.20, +4.2
Cu Cr Zn Cr Br Br I Br Br I Br Br Br Br Cu Cr Zn Cr Br Br I Br Br I Br Br Br Br, ×2, 27.84, +6.3
Cr Cr Zn Cr Br Br I Br Br Br Br Br Br I Cu Cr Zn Cu Br Br Br Br I I Br Br Br Br, ×4, 27.90, +4.3
Cr Cr Zn Cr Br I Br Br Br I Br Br Br Br Cu Cr Zn Cu Br I I Br Br Br Br Br Br Br, ×4, 27.96, +3.8
Cr Cr Zn Cr Br I Br Br Br Br Br Br Br Br Cu Cr Zn Cu Br Br I Br Br I I Br Br Br, ×4, 28.09, +6.2, left the framework
Cu Cr Zn Cr I Br Br Br Br I Br Br Br Br Cu Cr Zn Cr I Br I Br Br Br Br Br Br Br, ×4, 27.78, +4.7
Cu Cr Zn Cu I Br I Br Br Br Br Br Br I Cr Cr Zn Cr Br I Br Br Br Br Br Br Br Br, ×4, 28.16, +6.8
Cu Cr Zn Cu Br I Br Br Br I Br Br Br Br Cr Cr Zn Cr Br Br I Br Br Br I Br Br Br, ×4, 28.06, +5.0
Cr Cr Zn Cr Br Br I I Br I Br Br Br Br Cu Cr Zn Cu Br Br I Br Br Br Br Br Br Br, ×4, 28.25, +6.9
Cu Cr Zn Cu Br Br I Br Br I Br Br Br Br Cr Cr Zn Cr Br Br Br Br Br Br I I Br Br, ×4, 27.96, +4.5
Cr Cr Zn Cr Br Br Br Br Br Br I Br Br Br Cu Cr Zn Cu Br Br I Br I I Br Br Br Br, ×4, 27.98, +4.8
Cr Cr Zn Cr Br Br Br Br Br I Br Br Br I Cu Cr Zn Cu Br Br I Br Br Br Br Br Br I, ×4, 27.98, +3.6
Cr Cr Zn Cr Br Br Br Br Br I Br I Br Br Cu Cr Zn Cu Br Br Br Br Br I Br Br Br I, ×4, 27.96, +5.5
Cr Cr Zn Cr Br Br I Br Br Br Br Br Br I Cu Cr Zn Cu Br Br I Br Br I Br Br Br Br, ×4, 27.94, +1.6
Cr Cr Zn Cr Br Br Br Br Br Br Br Br Br Br Cu Cr Zn Cu I Br I Br I I Br Br Br Br, ×4, 28.17, +6.1
Cr Cr Zn Cr Br I I Br Br Br I Br Br Br Cu Cr Zn Cu Br Br Br Br Br I Br Br Br Br, ×4, 27.98, +3.9
Cr Cr Zn Cr Br Br Br Br Br Br Br Br Br Br Cu Cr Zn Cu Br I I Br Br I I Br Br Br, ×4, 28.25, +6.2, left the framework
Cr Cr Zn Cr Br Br Br Br Br Br Br Br Br Br Cu Cr Zn Cu Br I I Br Br I Br Br Br I, ×2, 28.07, +4.7, left the framework
Cr Cr Zn Cr Br Br Br Br Br I Br I Br I Cu Cr Zn Cu Br Br Br Br Br I Br Br Br Br, ×4, 27.87, +5.0
Cr Cr Zn Cr Br Br Br Br Br I Br Br Br I Cu Cr Zn Cu I Br I Br Br Br Br Br Br Br, ×4, 28.13, +6.8
Cr Cr Zn Cr Br I I Br Br Br Br I Br Br Cu Cr Zn Cu Br Br I Br Br Br Br Br Br Br, ×4, 27.89, +5.5
Cr Cr Zn Cr Br Br Br Br Br Br Br Br Br Br Cu Cr Zn Cu Br Br I Br I I Br Br Br I, ×4, 27.97, +5.4, left the framework
Cr Cr Zn Cr Br I Br Br Br Br Br Br Br I Cu Cr Zn Cu Br I Br Br Br I Br Br Br Br, ×4, 27.90, +4.4, left the framework
Cu Cr Zn Cu I Br Br Br Br I Br Br Br Br Cr Cr Zn Cr Br Br I Br Br I Br Br Br Br, ×4, 28.24, +6.6
Cu Cr Zn Cu Br Br I Br Br I Br Br Br Br Cr Cr Zn Cr Br I Br Br Br Br Br Br Br I, P-1, ×2, 27.80, +1.9
Cr Cr Zn Cr Br Br I Br Br Br Br Br Br I Cu Cr Zn Cu Br I Br Br Br I Br Br Br Br, ×4, 27.99, +4.0
Cu Cr Zn Cu Br Br I Br Br I Br Br Br I Cr Cr Zn Cr Br I Br Br Br Br Br Br Br Br, ×4, 27.94, +3.1, left the framework
Cr Cr Zn Cr Br Br Br Br Br Br Br Br Br I Cu Cr Zn Cu Br Br Br Br Br I I Br Br I, ×4, 28.12, +7.0, left the framework
Cr Cr Zn Cr Br Br I Br Br Br Br Br I Br Cu Cr Zn Cu Br Br I Br Br I Br Br Br Br, ×4, 28.18, +4.4
Cr Cr Zn Cr Br Br I Br Br Br Br Br Br Br Cu Cr Zn Cu Br Br I I Br I Br Br Br Br, ×4, 28.30, +5.6, left the framework
Cu Cr Zn Cu I Br I Br Br Br Br Br Br Br Cr Cr Zn Cr Br Br Br Br Br I Br I Br Br, ×4, 28.13, +6.5
Cr Cr Zn Cr I Br I Br Br I Br Br Br Br Cu Cr Zn Cu Br Br I Br Br Br Br Br Br Br, ×4, 28.09, +4.6
Cr Cr Zn Cr Br I Br Br Br I Br Br Br I Cu Cr Zn Cu Br Br Br Br Br I Br Br Br Br, ×4, 27.93, +5.6
Cu Cr Zn Cu Br Br I I Br I Br Br Br Br Cr Cr Zn Cr Br Br Br Br Br I Br Br Br Br, ×4, 28.31, +5.5
Cr Cr Zn Cr Br Br Br Br Br I Br Br I Br Cu Cr Zn Cu Br Br I Br Br I Br Br Br Br, ×4, 28.20, +4.9
Cu Cr Zn Cu Br Br I Br Br Br Br Br Br Br Cr Cr Zn Cr Br Br I Br Br Br I I Br Br, ×4, 27.94, +6.1
Cr Cr Zn Cr Br Br I Br Br I Br I Br Br Cu Cr Zn Cu Br Br I Br Br Br Br Br Br Br, ×4, 27.98, +4.4
Cr Cr Zn Cr Br Br I Br Br I Br Br Br I Cu Cr Zn Cu Br Br Br Br Br I Br Br Br Br, ×4, 28.01, +4.4
Cr Cr Zn Cr Br Br Br Br Br I Br Br Br Br Cu Cr Zn Cu Br I Br Br Br I Br Br Br I, ×4, 28.04, +6.2
Cr Cr Zn Cr Br Br I Br Br I Br Br Br Br Cu Cr Zn Cu Br Br Br Br Br I Br Br Br I, ×4, 28.00, +4.1
Cr Cr Zn Cr Br Br Br Br Br Br Br I Br I Cu Cr Zn Cu Br Br I Br Br I Br Br Br Br, ×4, 27.83, +3.0, left the framework
Cr Cr Zn Cr Br Br I Br Br Br Br I Br Br Cu Cr Zn Cu Br Br I Br Br I Br Br Br Br, ×4, 27.95, +2.2
Cr Cr Zn Cr Br Br Br Br Br I Br Br Br I Cu Cr Zn Cu Br Br Br Br Br I Br Br Br I, ×4, 27.93, +4.7
Cr Cr Zn Cr Br Br Br Br Br I Br I Br Br Cu Cr Zn Cu Br Br I Br Br Br Br Br Br I, ×4, 28.00, +4.4
Cr Cr Zn Cr Br Br I Br Br I Br Br Br Br Cu Cr Zn Cu Br I Br Br Br I Br Br Br Br, ×4, 28.06, +4.4
Cr Cr Zn Cr Br Br Br Br Br I Br I Br I Cu Cr Zn Cu Br Br I Br Br Br Br Br Br Br, ×4, 27.87, +3.9
Cu Cr Zn Cu I Br I Br Br I Br Br Br Br Cr Cr Zn Cr Br Br I Br Br Br Br Br Br Br, ×4, 28.22, +4.8
Cr Cr Zn Cr I Br I Br Br Br Br Br Br Br Cu Cr Zn Cu Br Br I Br Br I Br Br Br Br, ×4, 28.05, +2.1
Cu Cr Zn Cu I Br Br Br Br I Br Br Br Br Cr Cr Zn Cr Br I I Br Br Br Br Br Br Br, ×4, 28.15, +5.8
Cr Cr Zn Cr Br I Br Br Br Br Br I Br Br Cu Cr Zn Cu Br Br I Br Br I Br Br Br Br, ×4, 27.84, +3.1, left the framework
Cr Cr Zn Cr Br I Br Br Br I Br Br Br Br Cu Cr Zn Cu Br I Br Br Br I Br Br Br Br, ×4, 28.00, +6.1
Cr Cr Zn Cr Br Br I Br Br Br I Br Br Br Cu Cr Zn Cu Br I I Br Br Br Br Br Br Br, ×4, 27.97, +5.9
Cu Cr Zn Cr I Br Br Br Br I Br Br Br Br Cu Cr Zn Cr I Br Br Br Br I Br Br Br Br, ×2, 27.70, +4.4
Cr Cr Zn Cr Br Br I Br Br I Br Br I Br Cu Cr Zn Cu Br Br I Br Br Br Br Br Br Br, ×4, 28.23, +6.4
Cr Cr Zn Cr Br Br I Br Br Br Br Br Br Br Cu Cr Zn Cu Br Br I Br Br I Br I Br Br, ×4, 28.06, +6.6, left the framework
Cu Cr Zn Cu Br Br I I Br I Br Br Br Br Cr Cr Zn Cr Br I Br Br Br Br Br Br Br Br, ×4, 28.27, +7.0, left the framework
Cr Cr Zn Cr Br Br I Br Br Br Br I Br I Cu Cr Zn Cu Br Br I Br Br Br Br Br Br Br, ×4, 27.91, +6.2
Cr Cr Zn Cr Br I Br Br Br I Br Br Br Br Cu Cr Zn Cu I Br I Br Br Br Br Br Br Br, ×4, 28.17, +5.7
Cr Cr Zn Cr Br I Br Br Br I I Br Br Br Cu Cr Zn Cu Br Br I Br Br Br Br Br Br Br, ×4, 27.99, +3.8
Cr Cr Zn Cr Br Br Br Br Br I Br I Br Br Cu Cr Zn Cu Br Br I Br Br I Br Br Br Br, ×4, 27.93, +2.2
Cr Cr Zn Cr Br Br I Br Br Br I Br I Br Cu Cr Zn Cu Br Br Br Br Br I Br Br Br Br, ×4, 28.22, +6.8
Cu Cr Zn Cu Br Br Br Br Br I I Br Br Br Cr Cr Zn Cr Br Br I Br Br Br I Br Br Br, ×4, 28.23, +6.3
Cr Cr Zn Cr Br Br I Br Br I I Br Br Br Cu Cr Zn Cu Br Br I Br Br Br Br Br Br Br, ×4, 28.05, +4.3
Cr Cr Zn Cr Br Br Br Br Br Br I Br Br Br Cu Cr Zn Cu Br Br I Br Br I I Br Br Br, ×4, 28.26, +6.0, left the framework
Cr Cr Zn Cr Br Br Br Br Br I Br Br Br I Cu Cr Zn Cu Br Br I Br I Br Br Br Br Br, ×4, 27.91, +3.8
Cr Cr Zn Cr Br I Br Br Br Br Br I Br I Cu Cr Zn Cu Br Br I Br Br Br Br Br Br Br, ×4, 27.80, +4.7
Cr Cr Zn Cr Br Br I Br Br I Br Br Br Br Cu Cr Zn Cu I Br I Br Br Br Br Br Br Br, ×4, 28.23, +6.7
Cu Cr Zn Cr I I Br Br Br I Br Br Br Br Cu Cr Zn Cr Br Br I Br Br Br Br Br Br Br, ×4, 27.83, +6.9
Cu Cr Zn Cu Br Br I Br Br I Br Br Br Br Cr Cr Zn Cr Br Br I Br I Br Br Br Br Br, ×4, 28.05, +6.6, left the framework
Cu Cr Zn Cu Br Br I Br Br Br Br Br Br Br Cr Cr Zn Cr Br I I Br Br Br Br Br I Br, ×4, 28.08, +7.1
Cr Cr Zn Cr Br Br Br Br Br Br Br Br Br I Cu Cr Zn Cu Br Br I Br Br I Br Br Br I, ×4, 27.93, +2.9, left the framework
Cr Cr Zn Cr Br Br I Br Br I Br I Br Br Cu Cr Zn Cu Br Br Br Br Br I Br Br Br Br, ×4, 27.99, +4.1
Cr Cr Zn Cr Br Br I Br Br I Br Br Br I Cu Cr Zn Cu Br Br I Br Br Br Br Br Br Br, ×4, 28.03, +4.6
Cu Cr Zn Cr Br Br I Br Br I Br Br Br Br Cu Cr Zn Cr I Br Br Br Br I Br Br Br Br, ×4, 27.78, +5.6
Cu Cr Zn Cu Br Br I Br Br I Br Br Br Br Cr Cr Zn Cr Br I I Br Br Br Br Br Br Br, ×4, 27.91, +1.2
Cr Cr Zn Cr Br Br I Br Br Br Br Br Br Br Cu Cr Zn Cu Br I I Br Br I Br Br Br Br, ×4, 28.00, +2.1
Cu Cr Zn Cr Br I Br Br Br I Br Br Br Br Cu Cr Zn Cr I Br Br Br Br I Br Br Br Br, ×4, 27.81, +6.5
Cr Cr Zn Cr Br I Br Br Br I Br Br Br I Cu Cr Zn Cu Br Br I Br Br Br Br Br Br Br, ×4, 27.93, +3.9
Cr Cr Zn Cr Br I Br I Br Br Br Br Br Br Cu Cr Zn Cu Br Br I Br Br I Br Br Br Br, ×4, 28.05, +6.0
Cr Cr Zn Cr Br Br Br Br Br I Br Br Br Br Cu Cr Zn Cu Br I I Br Br I Br Br Br Br, ×4, 28.02, +2.5
Cr Cr Zn Cr Br Br Br Br Br Br Br I Br I Cu Cr Zn Cu Br Br Br Br Br I Br Br Br I, ×4, 27.91, +4.7, left the framework
Cr Cr Zn Cr Br Br I Br Br I Br Br Br Br Cu Cr Zn Cu Br Br I Br Br I Br Br Br Br, ×2, 28.02, 0.0
Cr Cr Zn Cr I I I Br Br Br Br Br Br Br Cu Cr Zn Cu Br Br Br Br Br I Br Br Br Br, ×4, 27.98, +4.5
Cr Cr Zn Cr I I Br Br Br Br Br Br Br Br Cu Cr Zn Cu Br I Br Br Br I Br Br Br Br, ×4, 27.96, +5.9, left the framework
Cu Cr Zn Cu Br Br I Br Br Br Br Br Br Br Cr Cr Zn Cr Br I Br I Br I Br Br Br Br, ×4, 28.14, +6.9
Cu Cr Zn Cu I Br I Br Br Br Br Br Br I Cr Cr Zn Cr Br Br Br Br Br I Br Br Br Br, ×4, 28.21, +6.1
Cu Cr Zn Cu Br Br I Br Br I Br Br Br Br Cr Cr Zn Cr I Br Br Br Br I Br Br Br Br, ×4, 28.03, +2.0
Cr Cr Zn Cr Br I Br Br Br Br Br Br Br Br Cu Cr Zn Cu Br Br I Br Br I Br Br I Br, ×4, 28.24, +6.6, left the framework
Cu Cr Zn Cu I Br I Br Br I Br Br Br Br Cr Cr Zn Cr Br I Br Br Br Br Br Br Br Br, ×4, 28.12, +4.7
Cr Cr Zn Cr Br Br Br Br Br I I Br Br I Cu Cr Zn Cu Br Br Br Br Br I Br Br Br Br, ×4, 28.01, +6.2
Cu Cr Zn Cu Br Br I Br I Br Br Br Br I Cr Cr Zn Cr Br I Br Br Br Br Br Br Br Br, ×4, 27.91, +5.8, left the framework

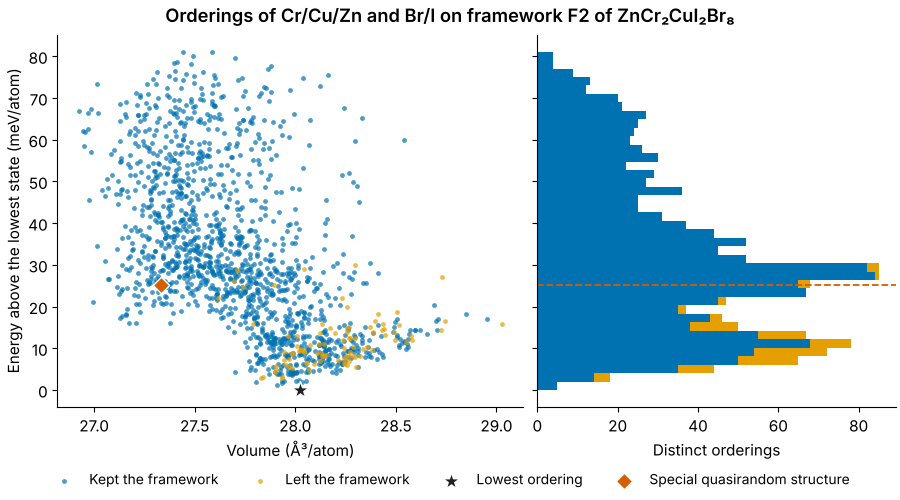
A sample of 1,497 orderings of Cr/Cu/Zn and Br/I in the 28-atom cell of framework F2, weighted towards low energies, lies from 0.0 to +81.1 meV/atom once relaxed. The special quasirandom structure lies at +25.1. In 94 the atoms left the framework.
